# Photoelasticity: KRbAgSn3F9, polymorph F1

The nominal charges in KRbAgSn3F9 are K +1, Rb +1, Ag +1, Sn +2 and F -1.

## Ordering F1-1 (P1)

It stands for 66% of the polymorph at 300 K. Its modes are its own, so what follows isn't averaged with other orderings.

The modes are from r²SCAN+rVV10, and the response to a field from r²SCAN, in our DFT code.

A strain changes the refractive indices. The photoelastic tensor p is the slope of the inverse of ε∞ against the strain.

The relaxed cell was strained in each of the six ways, in both senses, with the atoms held at their fractional places. The stress in GPa, positive in tension, and the forces in eV/Å are from r²SCAN+rVV10 on a mesh of 4×4×3 k-points. ε∞ is from r²SCAN on a mesh of 3×3×2. Shears are engineering strains, and tensors are listed as xx, yy, zz, yz, xz and xy. Our DFT code returned:

```
strain xx +1%
stress 1.0165 0.4013 0.4594 0.0098 -0.0070 -0.0604
ε∞ 3.056306 3.098198 2.815405 -0.018663 -0.026517 -0.061096
F1 0.00583 -0.02019 -0.01048
F2 0.01820 -0.00876 0.03625
F3 0.05099 0.00999 0.05441
F4 0.06274 0.04505 0.05816
F5 -0.06733 -0.04100 0.06789
F6 -0.05423 -0.03966 -0.05243
F7 -0.02091 0.00700 -0.03156
F8 0.10175 0.00497 -0.08733
F9 0.07214 0.04020 -0.06529
F10 -0.01914 0.00464 0.02105
F11 -0.02065 0.01143 0.02205
F12 -0.03362 -0.01289 0.04144
F13 0.08159 0.02993 0.07402
F14 -0.06254 -0.03537 0.06782
F15 -0.08709 -0.03388 -0.08038
F16 0.00234 0.01309 -0.01971
F17 -0.05557 -0.01154 -0.06659
F18 0.06588 0.03736 -0.07523
K1 0.00570 -0.00106 -0.00705
K2 -0.00418 0.00051 0.00619
Rb1 0.00055 -0.00316 -0.01233
Rb2 -0.00188 0.00272 0.00906
Ag1 -0.00683 -0.00794 0.00392
Ag2 -0.03220 0.01453 -0.00280
Sn1 -0.14879 0.00497 0.02966
Sn2 -0.00578 -0.02876 0.16334
Sn3 0.00909 0.00353 -0.17297
Sn4 0.14609 0.02216 0.01768
Sn5 0.01486 0.00059 0.18920
Sn6 -0.01698 -0.00848 -0.17799

strain xx -1%
stress -1.0955 -0.4391 -0.5004 -0.0078 0.0078 0.0695
ε∞ 3.073407 3.115548 2.831187 -0.019741 -0.025560 -0.066324
F1 -0.00529 0.02065 0.01121
F2 -0.02005 0.01328 -0.03553
F3 -0.05219 -0.01182 -0.06038
F4 -0.06363 -0.04908 -0.06210
F5 0.06833 0.04465 -0.07185
F6 0.05289 0.04233 0.05391
F7 0.02069 -0.00798 0.03041
F8 -0.10597 -0.00667 0.09550
F9 -0.07266 -0.04292 0.06837
F10 0.02244 -0.00821 -0.02360
F11 0.02434 -0.01680 -0.02137
F12 0.03429 0.01508 -0.04562
F13 -0.08239 -0.03219 -0.07873
F14 0.06141 0.03905 -0.07020
F15 0.08923 0.03766 0.08652
F16 0.00004 -0.01526 0.01921
F17 0.05524 0.01380 0.07290
F18 -0.06632 -0.04165 0.07934
K1 -0.00592 0.00157 0.00916
K2 0.00387 -0.00085 -0.00869
Rb1 -0.00101 0.00337 0.01361
Rb2 0.00261 -0.00288 -0.01080
Ag1 0.00630 0.00831 -0.00246
Ag2 0.03892 -0.01424 0.00324
Sn1 0.14734 -0.00607 -0.03205
Sn2 0.00586 0.02998 -0.16961
Sn3 -0.00909 -0.00229 0.18007
Sn4 -0.15170 -0.01992 -0.01812
Sn5 -0.01671 0.00048 -0.19921
Sn6 0.01919 0.00860 0.18686

strain yy +1%
stress 0.4002 1.1316 0.3403 -0.0113 0.0013 -0.0919
ε∞ 3.054670 3.096693 2.814484 -0.019813 -0.025622 -0.066659
F1 0.00460 0.01998 -0.02700
F2 0.00643 0.02531 0.05929
F3 0.01266 0.03638 0.04457
F4 0.02930 0.04475 0.05045
F5 -0.02275 -0.02303 0.04630
F6 -0.02565 -0.04727 -0.04762
F7 -0.00396 -0.02360 -0.06278
F8 0.00673 0.01429 -0.02646
F9 0.02168 0.02390 -0.04019
F10 0.00634 -0.01660 0.01815
F11 -0.02340 0.01226 0.03993
F12 -0.02072 -0.07768 0.07218
F13 0.02529 0.01498 0.02557
F14 -0.03142 -0.02928 0.03708
F15 -0.02886 -0.01475 -0.02674
F16 -0.00421 0.03629 -0.04021
F17 -0.01081 -0.02867 -0.03409
F18 0.02901 0.02377 -0.03726
K1 0.00140 0.00576 -0.01594
K2 -0.00255 -0.00520 0.01280
Rb1 -0.00010 0.00282 -0.00668
Rb2 0.00174 -0.00238 0.01027
Ag1 0.02326 -0.00542 -0.00139
Ag2 -0.00314 0.04090 0.00348
Sn1 -0.05743 -0.11050 -0.00896
Sn2 0.02751 -0.00053 0.14349
Sn3 -0.01300 -0.00951 -0.15539
Sn4 0.02828 0.12161 -0.03833
Sn5 -0.01494 -0.00289 0.12997
Sn6 0.03876 -0.02572 -0.12448

strain yy -1%
stress -0.4402 -1.2350 -0.3715 0.0153 -0.0010 0.1068
ε∞ 3.074923 3.117061 2.832008 -0.018554 -0.026470 -0.060781
F1 -0.00573 -0.02579 0.03192
F2 -0.00640 -0.02654 -0.06243
F3 -0.01328 -0.03642 -0.04968
F4 -0.03117 -0.04364 -0.05389
F5 0.02416 0.02029 -0.04847
F6 0.02539 0.04592 0.04888
F7 0.00142 0.02884 0.06594
F8 -0.00824 -0.01463 0.02986
F9 -0.02203 -0.02073 0.04096
F10 -0.00856 0.01780 -0.01888
F11 0.02688 -0.01389 -0.04159
F12 0.02198 0.08059 -0.07850
F13 -0.02629 -0.01179 -0.02664
F14 0.03237 0.02788 -0.03783
F15 0.03114 0.01249 0.02911
F16 0.00958 -0.04513 0.04207
F17 0.01143 0.02946 0.03873
F18 -0.03149 -0.02251 0.03968
K1 -0.00128 -0.00599 0.01888
K2 0.00215 0.00548 -0.01562
Rb1 -0.00012 -0.00333 0.00736
Rb2 -0.00134 0.00292 -0.01189
Ag1 -0.02542 0.00737 0.00297
Ag2 0.00221 -0.04634 -0.00328
Sn1 0.05949 0.12157 0.00769
Sn2 -0.02890 0.00089 -0.14938
Sn3 0.01297 0.01044 0.16182
Sn4 -0.02506 -0.12776 0.03895
Sn5 0.01344 0.00533 -0.13925
Sn6 -0.03925 0.02717 0.13250

strain zz +1%
stress 0.4569 0.3395 1.2438 -0.0137 -0.0156 0.1521
ε∞ 3.058529 3.098376 2.824392 -0.018776 -0.025491 -0.060800
F1 -0.00055 -0.00757 -0.02123
F2 0.00202 0.00420 0.04982
F3 0.08234 0.05534 0.14328
F4 0.06447 0.05884 0.09120
F5 -0.07736 -0.05986 0.11302
F6 -0.06367 -0.06269 -0.09943
F7 -0.00389 -0.00085 -0.04967
F8 0.10293 0.03297 -0.12671
F9 0.07216 0.05418 -0.10503
F10 0.00644 -0.00172 0.02109
F11 -0.00174 -0.00523 0.05068
F12 -0.06746 -0.08371 0.13387
F13 0.08039 0.03747 0.10305
F14 -0.07591 -0.04765 0.10650
F15 -0.07782 -0.03754 -0.09725
F16 0.00668 0.00006 -0.04918
F17 -0.07973 -0.05568 -0.14782
F18 0.08198 0.04924 -0.11485
K1 0.00218 -0.00050 0.03204
K2 -0.00375 -0.00321 -0.03060
Rb1 -0.00165 0.00248 0.02047
Rb2 0.00013 0.00355 -0.01998
Ag1 -0.01571 0.01536 -0.00096
Ag2 0.01289 -0.02127 0.00047
Sn1 -0.18975 -0.08925 -0.00243
Sn2 -0.01748 0.02407 0.21279
Sn3 0.01617 -0.01327 -0.15532
Sn4 0.15244 0.14545 -0.00106
Sn5 0.00922 -0.01846 0.16282
Sn6 -0.01593 0.02523 -0.21956

strain zz -1%
stress -0.5033 -0.3724 -1.3519 0.0193 0.0190 -0.1686
ε∞ 3.071093 3.115435 2.822196 -0.019592 -0.026577 -0.066600
F1 0.00074 0.00651 0.02222
F2 -0.00246 -0.00147 -0.04936
F3 -0.09045 -0.06099 -0.15346
F4 -0.07099 -0.06468 -0.09522
F5 0.08555 0.06619 -0.11834
F6 0.06820 0.06809 0.10219
F7 0.00203 0.00179 0.04910
F8 -0.11251 -0.03546 0.13258
F9 -0.07850 -0.05898 0.10864
F10 -0.00673 0.00016 -0.02168
F11 0.00391 0.00205 -0.05275
F12 0.07336 0.09263 -0.14136
F13 -0.08735 -0.04004 -0.10707
F14 0.08251 0.05229 -0.10996
F15 0.08574 0.04118 0.10186
F16 -0.00323 -0.00328 0.05133
F17 0.08724 0.06170 0.15851
F18 -0.09102 -0.05473 0.12060
K1 -0.00272 0.00068 -0.03425
K2 0.00402 0.00357 0.03183
Rb1 0.00212 -0.00273 -0.02174
Rb2 0.00002 -0.00418 0.02092
Ag1 0.01890 -0.01883 0.00276
Ag2 -0.01689 0.02631 -0.00011
Sn1 0.20540 0.09756 0.00433
Sn2 0.01986 -0.02731 -0.21470
Sn3 -0.01822 0.01592 0.15032
Sn4 -0.16544 -0.15728 -0.00014
Sn5 -0.01255 0.02222 -0.16001
Sn6 0.01950 -0.02891 0.22296

strain yz +2%
stress -0.0026 -0.0462 -0.0584 0.6227 0.3463 -0.0059
ε∞ 3.065964 3.104322 2.822888 -0.003160 -0.021117 -0.064498
F1 0.00124 -0.03166 0.00277
F2 -0.00362 0.01499 0.00573
F3 0.05393 0.07959 0.10433
F4 0.06969 0.08604 0.12505
F5 0.07922 0.09413 -0.13113
F6 -0.06757 -0.08745 -0.12696
F7 -0.00222 -0.01805 -0.00580
F8 -0.02597 -0.05965 0.07064
F9 -0.07182 -0.07826 0.11436
F10 -0.01789 0.02103 -0.00984
F11 0.01380 -0.02858 0.00136
F12 0.06932 0.15744 -0.17990
F13 0.05392 0.05198 0.07509
F14 0.06447 0.07457 -0.11152
F15 -0.05716 -0.05549 -0.07979
F16 -0.01102 0.02301 0.01110
F17 -0.04697 -0.06688 -0.10466
F18 -0.06272 -0.07606 0.11307
K1 0.00224 -0.04297 -0.00489
K2 -0.00188 0.03415 -0.00029
Rb1 -0.01004 -0.02143 0.00367
Rb2 0.00761 0.02688 0.00206
Ag1 -0.00022 -0.00038 0.04541
Ag2 -0.00027 0.00320 -0.06821
Sn1 -0.02301 -0.02289 -0.17135
Sn2 0.17357 0.15437 0.06647
Sn3 -0.17172 -0.17017 -0.04101
Sn4 -0.01202 -0.08274 0.27396
Sn5 0.13416 0.14144 -0.05930
Sn6 -0.13701 -0.12021 0.07960

strain yz -2%
stress -0.0378 0.0070 0.0074 -0.6193 -0.3453 -0.0021
ε∞ 3.064109 3.110286 2.824206 -0.035272 -0.030976 -0.062674
F1 -0.00079 0.02896 -0.00083
F2 0.00427 -0.01531 -0.00907
F3 -0.06174 -0.08295 -0.11603
F4 -0.08017 -0.09417 -0.13587
F5 -0.06973 -0.08808 0.12106
F6 0.07609 0.09518 0.13717
F7 0.00071 0.02000 0.00906
F8 0.02299 0.05812 -0.06577
F9 0.06402 0.07408 -0.10625
F10 0.01853 -0.02128 0.00657
F11 -0.01184 0.02493 -0.00226
F12 -0.05815 -0.14356 0.15955
F13 -0.05858 -0.05227 -0.07934
F14 -0.05795 -0.07101 0.10565
F15 0.06344 0.05758 0.08478
F16 0.01566 -0.02702 -0.01026
F17 0.05247 0.06999 0.11500
F18 0.05479 0.07237 -0.10580
K1 -0.00223 0.04289 0.00439
K2 0.00162 -0.03413 0.00011
Rb1 0.00977 0.02144 -0.00589
Rb2 -0.00715 -0.02714 -0.00111
Ag1 0.00098 0.00238 -0.04271
Ag2 -0.00300 -0.00286 0.06711
Sn1 0.03183 0.02486 0.17878
Sn2 -0.17656 -0.15763 -0.08234
Sn3 0.17335 0.17189 0.06039
Sn4 -0.00393 0.07287 -0.26240
Sn5 -0.13341 -0.13996 0.04653
Sn6 0.13476 0.11980 -0.07022

strain xz +2%
stress -0.0469 -0.0179 -0.0784 0.3477 0.8927 0.0054
ε∞ 3.062409 3.107108 2.822684 -0.014405 -0.006282 -0.063417
F1 -0.01290 0.01356 0.01305
F2 0.01849 0.00093 0.00823
F3 0.10741 0.05166 0.15330
F4 0.10753 0.07181 0.13274
F5 0.13201 0.07051 -0.18008
F6 -0.09678 -0.06750 -0.12428
F7 -0.01328 0.00242 -0.00815
F8 -0.19761 -0.03427 0.22150
F9 -0.12848 -0.06614 0.16347
F10 0.02330 -0.00665 -0.00869
F11 -0.01230 0.01090 -0.01086
F12 0.09322 0.06071 -0.14306
F13 0.13187 0.05131 0.16530
F14 0.13221 0.07178 -0.16321
F15 -0.13458 -0.05459 -0.16864
F16 0.02006 -0.01607 0.00243
F17 -0.12010 -0.04768 -0.14946
F18 -0.15019 -0.07472 0.18736
K1 -0.03390 0.00234 -0.00386
K2 0.03278 -0.00159 -0.00021
Rb1 -0.03573 -0.01010 0.00096
Rb2 0.03407 0.00782 -0.00084
Ag1 0.00213 0.00079 -0.04056
Ag2 -0.00237 0.00210 0.04548
Sn1 0.08344 -0.02462 -0.35834
Sn2 0.24046 0.15076 -0.06370
Sn3 -0.26786 -0.15055 0.05707
Sn4 0.02707 -0.01706 0.28743
Sn5 0.28806 0.16082 0.02470
Sn6 -0.26799 -0.15869 -0.03907

strain xz -2%
stress -0.0173 -0.0225 -0.0095 -0.3445 -0.8919 -0.0282
ε∞ 3.068278 3.107147 2.824446 -0.023956 -0.045844 -0.063882
F1 0.01213 -0.01386 -0.01034
F2 -0.01951 0.00260 -0.01024
F3 -0.11706 -0.06053 -0.17200
F4 -0.11848 -0.08287 -0.14568
F5 -0.11882 -0.05906 0.16444
F6 0.10380 0.07699 0.13478
F7 0.01296 -0.00371 0.01004
F8 0.17502 0.02778 -0.19605
F9 0.11628 0.05594 -0.14946
F10 -0.02318 0.00418 0.00809
F11 0.01435 -0.01547 0.01031
F12 -0.08852 -0.05278 0.13136
F13 -0.14970 -0.05964 -0.18324
F14 -0.11857 -0.06123 0.14785
F15 0.15367 0.06447 0.18729
F16 -0.01569 0.01342 -0.00187
F17 0.13106 0.05741 0.16952
F18 0.13337 0.06345 -0.16854
K1 0.03347 -0.00213 0.00111
K2 -0.03254 0.00144 0.00286
Rb1 0.03564 0.00950 -0.00298
Rb2 -0.03380 -0.00749 0.00275
Ag1 -0.00409 -0.00120 0.04040
Ag2 0.00283 -0.00038 -0.04367
Sn1 -0.05497 0.04234 0.34968
Sn2 -0.23689 -0.14855 0.03868
Sn3 0.26607 0.15024 -0.02850
Sn4 -0.04110 0.00006 -0.29705
Sn5 -0.29135 -0.15881 -0.06244
Sn6 0.27369 0.15783 0.07288

strain xy +2%
stress -0.1605 -0.2338 0.2980 -0.0005 0.0167 0.7821
ε∞ 3.074707 3.105534 2.825620 -0.019724 -0.025845 -0.051939
F1 -0.01625 0.00238 0.01500
F2 -0.01955 -0.00327 -0.08015
F3 0.04163 0.04146 0.05487
F4 0.09574 0.06511 0.08406
F5 -0.08833 -0.05933 0.08035
F6 -0.08622 -0.05978 -0.07436
F7 0.03069 -0.00327 0.07618
F8 0.02012 0.04527 -0.02311
F9 0.08177 0.05313 -0.07190
F10 0.03279 -0.00022 -0.02581
F11 0.03521 -0.02478 -0.05607
F12 -0.04981 -0.06000 0.05471
F13 0.06960 0.06434 0.06242
F14 -0.08277 -0.06883 0.07230
F15 -0.07590 -0.06791 -0.06849
F16 0.00315 -0.03360 0.05372
F17 -0.03047 -0.04825 -0.04579
F18 0.08826 0.06896 -0.07617
K1 -0.00455 0.00192 0.00994
K2 0.00137 -0.00363 -0.00944
Rb1 -0.00643 -0.00049 0.00405
Rb2 0.00559 0.00349 -0.00513
Ag1 -0.01204 0.04087 0.00003
Ag2 0.02222 -0.00688 0.00258
Sn1 -0.01646 -0.09815 -0.03629
Sn2 -0.03221 0.05942 0.09476
Sn3 0.00133 -0.02340 -0.09581
Sn4 0.00082 0.07867 0.00527
Sn5 -0.00055 -0.01841 0.08274
Sn6 -0.00867 0.05515 -0.08446

strain xy -2%
stress 0.0990 0.1637 -0.3428 0.0032 -0.0170 -0.7578
ε∞ 3.055743 3.109473 2.820881 -0.018620 -0.026254 -0.075352
F1 0.01366 0.00004 -0.01272
F2 0.01662 0.00707 0.07076
F3 -0.04501 -0.04214 -0.06218
F4 -0.10165 -0.07158 -0.09190
F5 0.09335 0.06396 -0.08644
F6 0.08908 0.06520 0.07992
F7 -0.02995 0.00243 -0.06673
F8 -0.02405 -0.04327 0.02666
F9 -0.08592 -0.05695 0.07676
F10 -0.03064 0.00146 0.02058
F11 -0.02927 0.01724 0.04992
F12 0.05277 0.06623 -0.06360
F13 -0.07365 -0.06365 -0.06617
F14 0.08676 0.07075 -0.07680
F15 0.08177 0.06856 0.07360
F16 0.00027 0.02864 -0.04848
F17 0.03383 0.04983 0.05284
F18 -0.09358 -0.07093 0.08216
K1 0.00401 -0.00153 -0.00990
K2 -0.00121 0.00320 0.00876
Rb1 0.00649 0.00050 -0.00356
Rb2 -0.00550 -0.00348 0.00432
Ag1 0.00980 -0.03640 0.00130
Ag2 -0.02260 -0.00496 -0.00223
Sn1 0.02928 0.09231 0.04091
Sn2 0.03041 -0.05642 -0.11615
Sn3 -0.00045 0.02447 0.11811
Sn4 -0.01075 -0.07743 -0.00177
Sn5 -0.00150 0.01943 -0.09816
Sn6 0.00770 -0.05260 0.10021
```

For the strain xx, ε∞ xx has the slope (3.056306 − 3.073407)/0.02 = -0.8550. The slope of the inverse is −ε∞⁻¹ (slope) ε∞⁻¹. Here and for the indices, ε∞ is the unstrained one of the permittivity's run, from a mesh of 3×3×2, whose xx, yy, zz, yz, xz and xy are 3.0837, 3.1264, 2.8252, -0.0181, -0.0257, -0.0612. With the light's pairs xx, yy, zz, yz, xz and xy as rows and the strains as columns, and averaged over the symmetry, p with the atoms held is:

```
 0.089   0.108   0.065  -0.005   0.013  -0.052
 0.088   0.106   0.086   0.014   0.000   0.008
 0.099   0.110  -0.014   0.002   0.003  -0.015
-0.005   0.009  -0.005  -0.091  -0.029   0.003
 0.007  -0.003  -0.006  -0.030  -0.114  -0.002
-0.024   0.035  -0.027   0.004  -0.002  -0.062
```

The strain's forces shift the atoms by the inverse of the force constants times those forces, and the Raman tensors turn the shifts into a further change of ε∞, 4π/V times their product. That adds:

```
 0.168   0.101   0.167   0.012   0.011   0.016
 0.104   0.123   0.129   0.001   0.009   0.037
 0.057   0.040   0.162  -0.007  -0.015   0.021
 0.000   0.004   0.000   0.040   0.020   0.003
 0.006  -0.001   0.002   0.020   0.055   0.002
 0.025   0.036   0.023   0.002   0.009   0.008
```

So the whole tensor is:

```
 0.257   0.209   0.232   0.007   0.024  -0.036
 0.191   0.229   0.215   0.016   0.008   0.045
 0.156   0.149   0.148  -0.004  -0.012   0.006
-0.005   0.013  -0.004  -0.052  -0.009   0.005
 0.013  -0.003  -0.004  -0.010  -0.059   0.000
 0.001   0.071  -0.004   0.006   0.007  -0.054
```

The strain yy was repeated from a mesh of 4×4×3, which returned these values of ε∞ for its two senses:

```
3.069757 3.111995 2.816458 -0.018857 -0.025352 -0.065059
3.090454 3.133924 2.834067 -0.017559 -0.026203 -0.058769
```

Its largest entry is p₁₁ = 0.257. The tests of the frequencies move the ions' part by up to 0.0003, and the Raman tensors' error by up to 0.0012. That repeat moves its column by up to 0.0081. In quadrature, and rounded up, that is ±0.009. The cutoff and the size of the strains weren't tested.

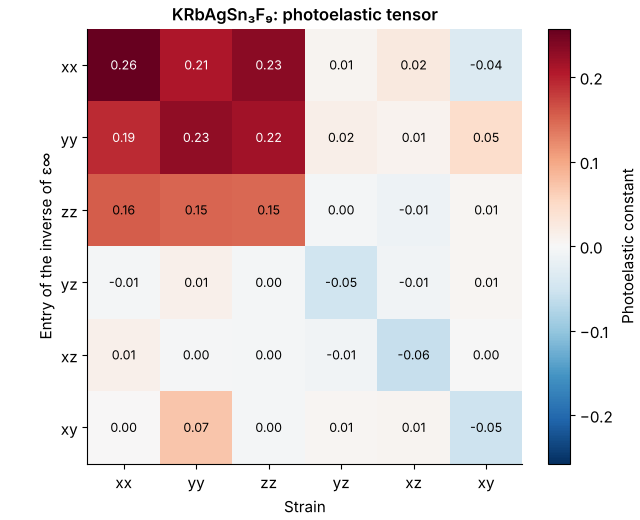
The photoelastic constants of ordering F1-1 (P1), with the atoms free: the change of each entry of the inverse of ε∞ for each strain.

The same stresses and forces give the elastic constants in GPa, with the atoms free:

```
 65.4   19.8   15.4   -0.4   -1.0  -10.1
 19.8   74.6   13.8   -1.7   -1.9   -2.8
 15.4   13.8   59.4   -0.2    0.3    2.1
 -0.4   -1.7   -0.2    5.5    1.4    1.2
 -1.0   -1.9    0.3    1.4    6.4    2.0
-10.1   -2.8    2.1    1.2    2.0   17.3
```

Their inverse gives the strains for a pressure of 1 GPa as -1.0854, -0.8645, -1.1801, -0.2354, -0.1291, -0.5976%. Through p, ε∞ then changes by 0.06806, 0.06752 and 0.03787 along x, y and z, and over 2n that is 0.01938, 0.01909 and 0.01127 in the index for each GPa.

Sound bends light in proportion to n⁶p²/ρv³. The density ρ is 4620 kg/m³, and the speed v of a compression along each axis, taken as √(C/ρ) with that axis's own constant, is 3763, 4018 and 3586 m/s. With the light's polarisation as rows and the sound's direction as columns, the figures in 10⁻¹⁵ s³/kg are:

```
7.89  4.27  7.40
4.55  5.33  6.66
2.23  1.68  2.32
```

That leaves out the coupling to shear waves along an axis of low symmetry.

The error bars are numerical, and rounded up. They leave out the functional's own error, which is usually the larger, and all effects of temperature.

These are this log's own runs. The modes and the unstrained crystal's tensors are from those of the earlier logs, whose wall times name their builds.

```
Our DFT code, r²SCAN+rVV10, the stress and forces of a strained cell: 30 atoms (P1 at rest), 4×4×3 k-points, 500 eV, 14 s (median of 12 runs) on one NVIDIA H100 GPU
Our DFT code, r²SCAN, ε∞ of a strained cell: 30 atoms (P1 at rest), 3×3×2 k-points, 500 eV, 44 s (median of 12 runs) on one NVIDIA H100 GPU; the unmoved cell's ε∞ took 7 s, but in a newer build
Our DFT code, r²SCAN, ε∞ of a strained cell, from a finer mesh: 30 atoms (P1 at rest), 4×4×3 k-points, 500 eV, 104 s (median of 2 runs) on one NVIDIA H100 GPU
```
